# Local structure and the atoms' vibrations: Ag4B2OF8, polymorph S1

The nominal charges in Ag4B2OF8 are Ag +1, B +3, O -2 and F -1.

The phonons here are calculated in the learned interatomic potential that was used for the structure search.

Total scattering and X-ray absorption fine structure see distances between atoms, blurred by vibration. Neighbours tend to move together, so the blur is less than their separate motions would give. For two atoms joined by the unit vector d, the mean square relative displacement is σ² = d·U₁·d + d·U₂·d − 2⟨(d·u₁)(d·u₂)⟩, where U is an atom's own mean square displacement and the last term is summed over all the phonons with their phases.

## Polymorph S1

The phonons are the learned potential's, from a supercell of 2760 atoms and a mesh of 14×8×6 wave vectors. Distances are those of its static structure, with no thermal expansion.

### Near contacts

Each row is a set of contacts that symmetry makes equal, in the first shell of its two elements. Two elements are listed if their shortest distance is within 1.25 times the larger of their nearest-neighbour distances. A shell ends at the widest gap in their distances that begins within 1.35 times the shortest. σ² is in Å². The last column is the share of the two atoms' separate motion at 300 K that their moving together removes.

| Pair | Length (Å) | In the primitive cell | σ² at 20 K | σ² at 100 K | σ² at 200 K | σ² at 300 K | σ² at 450 K | σ² at 600 K | Correlation |
| --- | --- | --- | --- | --- | --- | --- | --- | --- | --- |
| B–O | 1.420 | 2 | 0.0025 | 0.0025 | 0.0025 | 0.0025 | 0.0027 | 0.0030 | 91% |
| B–F | 1.387 | 2 | 0.0023 | 0.0023 | 0.0024 | 0.0024 | 0.0026 | 0.0029 | 93% |
| B–F | 1.398 | 4 | 0.0024 | 0.0024 | 0.0024 | 0.0025 | 0.0027 | 0.0030 | 93% |
| B–F | 1.399 | 2 | 0.0024 | 0.0024 | 0.0025 | 0.0026 | 0.0028 | 0.0031 | 93% |
| B–F | 1.420 | 4 | 0.0026 | 0.0027 | 0.0027 | 0.0028 | 0.0031 | 0.0035 | 91% |
| B–F | 1.423 | 2 | 0.0026 | 0.0026 | 0.0027 | 0.0028 | 0.0030 | 0.0034 | 92% |
| Ag–O | 2.168 | 4 | 0.0030 | 0.0033 | 0.0041 | 0.0052 | 0.0071 | 0.0092 | 84% |
| Ag–O | 2.202 | 2 | 0.0034 | 0.0038 | 0.0051 | 0.0067 | 0.0093 | 0.0121 | 83% |
| Ag–F | 2.208 | 2 | 0.0038 | 0.0043 | 0.0058 | 0.0077 | 0.0110 | 0.0143 | 82% |
| Ag–F | 2.297 | 4 | 0.0042 | 0.0047 | 0.0065 | 0.0087 | 0.0124 | 0.0162 | 79% |
| Ag–F | 2.438 | 4 | 0.0047 | 0.0063 | 0.0099 | 0.0139 | 0.0202 | 0.0266 | 74% |
| Ag–F | 2.480 | 4 | 0.0051 | 0.0076 | 0.0126 | 0.0180 | 0.0263 | 0.0348 | 66% |
| Ag–F | 2.503 | 4 | 0.0059 | 0.0084 | 0.0138 | 0.0198 | 0.0290 | 0.0383 | 64% |
| Ag–F | 2.555 | 4 | 0.0056 | 0.0088 | 0.0150 | 0.0216 | 0.0318 | 0.0421 | 54% |
| Ag–F | 2.621 | 4 | 0.0062 | 0.0118 | 0.0210 | 0.0306 | 0.0452 | 0.0600 | 39% |
| Ag–F | 2.706 | 4 | 0.0068 | 0.0121 | 0.0214 | 0.0311 | 0.0461 | 0.0611 | 38% |
| Ag–F | 2.710 | 2 | 0.0088 | 0.0171 | 0.0309 | 0.0453 | 0.0673 | 0.0895 | 19% |
| Ag–F | 2.877 | 4 | 0.0081 | 0.0158 | 0.0287 | 0.0422 | 0.0626 | 0.0831 | 27% |
| Ag–F | 2.912 | 4 | 0.0104 | 0.0227 | 0.0423 | 0.0625 | 0.0931 | 0.1238 | 17% |
| Ag–F | 2.956 | 4 | 0.0101 | 0.0245 | 0.0462 | 0.0683 | 0.1019 | 0.1355 | 2% |
| Ag–F | 2.964 | 4 | 0.0070 | 0.0130 | 0.0230 | 0.0335 | 0.0495 | 0.0657 | 22% |

Where a shell is narrow, a measurement sees its thermal σ² and the static variance of its lengths added together. By kind, and split at any gap of over 0.2 Å, these are:

| Pair | Contacts in the primitive cell | Mean length (Å) | Static variance (Å²) | Thermal σ² at 20 K (Å²) | At 300 K | Range of lengths (Å) | Range of σ² at 300 K |
| --- | --- | --- | --- | --- | --- | --- | --- |
| B–O | 2 | 1.420 | 0.0000 | 0.0025 | 0.0025 | 1.420 to 1.420 | 0.0025 to 0.0025 |
| B–F | 14 | 1.406 | 0.0002 | 0.0025 | 0.0026 | 1.387 to 1.423 | 0.0024 to 0.0028 |
| Ag–O | 6 | 2.179 | 0.0003 | 0.0031 | 0.0057 | 2.168 to 2.202 | 0.0052 to 0.0067 |
| Ag–F | 48 | 2.647 | 0.0537 | 0.0067 | 0.0314 | 2.208 to 2.964 | 0.0077 to 0.0683 |

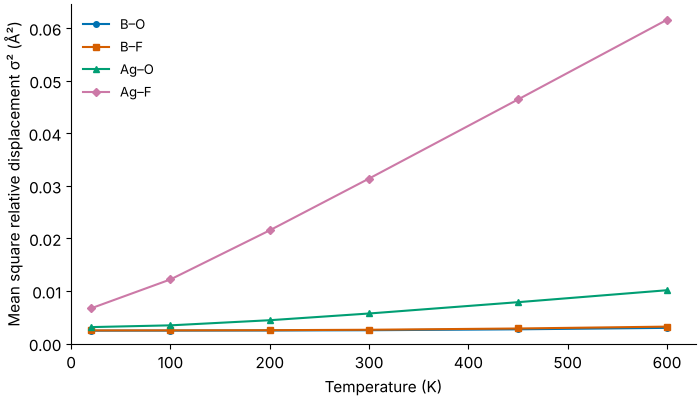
The mean σ² of each kind of near contact in S1. A stiff bond has a small value that rises slowly.

### Pair distribution

Every pair within 13.5 Å adds a Gaussian of variance σ² at its distance. With ρᵢⱼ(r) the pairs of two elements per Å and per atom, each counted from both of its atoms, ρ the atoms per Å³ and w an element's weight, G(r) = Σ wᵢ·wⱼ·ρᵢⱼ(r)/(⟨w⟩²·r) − 4πr·ρ. Here ρ = 1/12.829. For X-rays w is taken as the atomic number, and for neutrons it is the natural element's scattering length in pymatgen's table. At 300 K, in 1/Å²:

| r (Å) | X-rays | neutrons |
| --- | --- | --- |
| 1.20 | −1.18 | −1.17 |
| 1.30 | −1.18 | −0.57 |
| 1.40 | −0.63 | 3.93 |
| 1.50 | −1.32 | −0.37 |
| 1.60 | −1.57 | −1.56 |
| 1.70 | −1.67 | −1.67 |
| 1.80 | −1.76 | −1.76 |
| 1.90 | −1.86 | −1.86 |
| 2.00 | −1.85 | −1.86 |
| 2.10 | −1.11 | −1.12 |
| 2.20 | 0.14 | 1.20 |
| 2.30 | 0.49 | 3.16 |
| 2.40 | −0.06 | 0.74 |
| 2.50 | −0.22 | −0.36 |
| 2.60 | −0.40 | −0.41 |
| 2.70 | −0.55 | −0.38 |
| 2.80 | −0.29 | −0.12 |
| 2.90 | 0.30 | 0.36 |
| 3.00 | 0.67 | 0.65 |
| 3.10 | 0.52 | 0.31 |
| 3.20 | 0.43 | −0.15 |
| 3.30 | 0.57 | −0.35 |
| 3.40 | 0.56 | −0.36 |
| 3.50 | 0.62 | −0.20 |
| 3.60 | 1.22 | 0.12 |
| 3.70 | 2.09 | 0.50 |
| 3.80 | 2.41 | 0.73 |
| 3.90 | 1.89 | 0.68 |
| 4.00 | 0.97 | 0.38 |
| 4.10 | 0.18 | 0.01 |
| 4.20 | −0.14 | −0.05 |
| 4.30 | −0.06 | 0.27 |
| 4.40 | −0.27 | 0.22 |
| 4.50 | −0.81 | −0.21 |
| 4.60 | −1.35 | −0.57 |
| 4.70 | −1.83 | −0.79 |
| 4.80 | −2.15 | −0.83 |
| 4.90 | −2.18 | −0.61 |
| 5.00 | −1.87 | −0.21 |
| 5.10 | −1.31 | 0.13 |
| 5.20 | −0.63 | 0.36 |
| 5.30 | 0.07 | 0.60 |
| 5.40 | 0.69 | 0.75 |
| 5.50 | 1.12 | 0.67 |
| 5.60 | 1.30 | 0.35 |
| 5.70 | 1.21 | −0.12 |
| 5.80 | 1.00 | −0.58 |
| 5.90 | 0.83 | −0.83 |
| 6.00 | 0.73 | −0.75 |
| 6.10 | 0.48 | −0.47 |
| 6.20 | 0.01 | −0.10 |
| 6.30 | −0.39 | 0.31 |
| 6.40 | −0.40 | 0.66 |
| 6.50 | 0.00 | 0.78 |
| 6.60 | 0.49 | 0.67 |
| 6.70 | 0.69 | 0.42 |
| 6.80 | 0.49 | 0.08 |
| 6.90 | 0.16 | −0.26 |
| 7.00 | 0.02 | −0.51 |
| 7.10 | 0.19 | −0.55 |
| 7.20 | 0.54 | −0.34 |
| 7.30 | 0.87 | 0.02 |
| 7.40 | 0.95 | 0.32 |
| 7.50 | 0.62 | 0.45 |
| 7.60 | −0.06 | 0.38 |
| 7.70 | −0.80 | 0.18 |
| 7.80 | −1.38 | −0.05 |
| 7.90 | −1.81 | −0.29 |
| 8.00 | −2.15 | −0.56 |

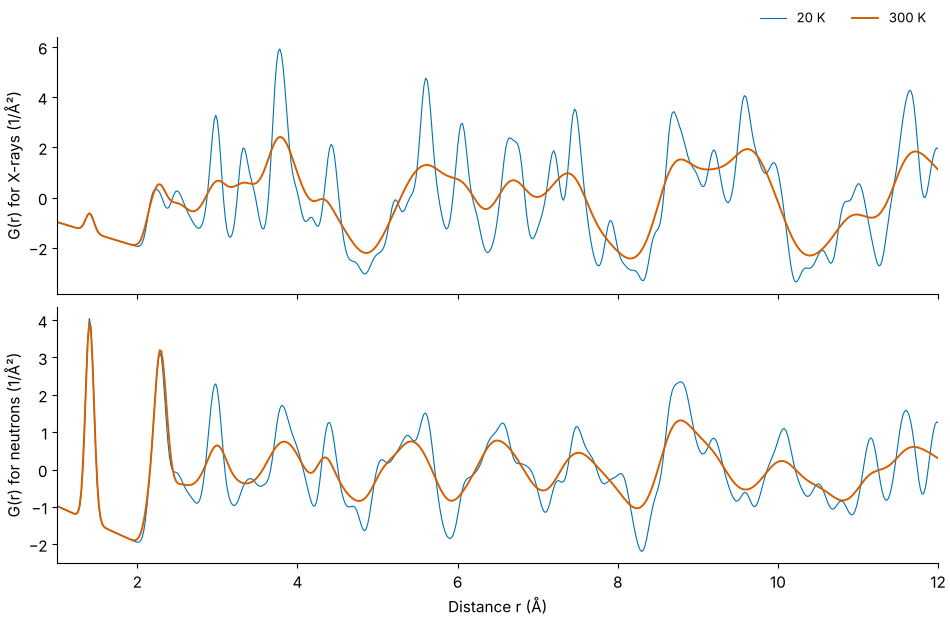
The reduced pair distribution function of S1 at 20 and 300 K, weighted for X-rays and for neutrons. The peaks' widths come from harmonic vibration alone, with no instrument's blur.

### Kinetic energies and isotopes

An atom's kinetic energy K is half of its share of every mode's energy, and its mean force constant is its mass times its mean square angular frequency. K exceeds the classical 3kT/2 by an amount that, when hot, goes as the force constant over the mass, so among one element's sites the stiffest draws the heavy isotopes most. Modes too soft to count elsewhere are given their classical energy here. For a nominal isotope one unit heavier than the element's mean mass m, whether or not it has one, ln β = (K/kT − 3/2)/(m + 1), to first order in the mass. For the first site below at 300 K that is (86.710/25.852 − 1.5)/(10.81 + 1) = 157.00×10⁻³. Between two phases at equilibrium the difference of their 1000 ln β is the vibrational part of the fractionation, per thousand. In the heaviest elements the nucleus's size matters more.

| Element | Atoms | Nearest neighbour (Å) | K at 20 K (meV) | K at 300 K | K at 600 K | Force constant (N/m) | 1000 ln β at 300 K | At 600 K |
| --- | --- | --- | --- | --- | --- | --- | --- | --- |
| B | 2 | 1.420 | 81.662 | 86.710 | 106.876 | 550 | 157.00 | 48.02 |
| B | 2 | 1.387 | 86.177 | 91.274 | 110.256 | 620 | 171.94 | 53.55 |
| O | 2 | 1.420 | 48.768 | 60.014 | 89.627 | 324 | 48.32 | 13.73 |
| F | 2 | 1.423 | 32.998 | 50.816 | 84.237 | 210 | 23.28 | 6.46 |
| F | 2 | 1.399 | 31.685 | 50.948 | 84.428 | 218 | 23.54 | 6.65 |
| F | 4 | 1.420 | 31.204 | 50.023 | 83.804 | 197 | 21.75 | 6.04 |
| F | 4 | 1.398 | 34.366 | 52.000 | 85.009 | 236 | 25.58 | 7.21 |
| F | 2 | 2.208 | 21.769 | 43.205 | 79.823 | 69 | 8.56 | 2.19 |
| F | 2 | 1.387 | 33.481 | 51.710 | 84.885 | 233 | 25.01 | 7.09 |
| Ag | 4 | 2.297 | 7.496 | 39.423 | 77.883 | 56 | 0.23 | 0.06 |
| Ag | 2 | 2.168 | 9.409 | 39.931 | 78.148 | 102 | 0.41 | 0.11 |
| Ag | 2 | 2.202 | 8.154 | 39.673 | 78.013 | 79 | 0.32 | 0.08 |

## Limits

As a test, six supercells were drawn from the harmonic phonons' own distribution of displacements, with zero-point motion. This is the rms force that the harmonic constants miss in them, as a share of the whole, at the first of 100, 300 and 600 K where it passes 40%. The test's supercell is smaller than the phonons', and has harmonic constants of its own. A large share need not shift an element's mean frequency much.

| T (K) | All atoms of S1 | B | O | F | Ag |
| --- | --- | --- | --- | --- | --- |
| 300 | 37% | 26% | 29% | 44% | 42% |
| 600 | 50% | 32% | 47% | 58% | 57% |

The motion is harmonic, so the peaks are symmetric. These values have no error bar of their own. With the force constants interpolated between the supercell's own wave vectors, S1 has imaginary modes down to 0.16i THz, which are left out of any sum that meets them. At q = (−1/24, 1/12, 1/12) in the conventional cell's reciprocal axes, interpolation gives 0.16i THz, and a supercell that holds that wave vector gives 0.19 THz. So that mode is an artefact of the interpolation. In S1 50% of the rms force at 600 K isn't harmonic, so its values at that temperature and above are rough. For F in S1 44% of the rms force isn't harmonic at 300 K, so that element's motion is rough from there. No separate long-range electric term is added to the phonons, so the splitting of longitudinal from transverse optical modes is missing at Γ and rough near it. Neutrons are strongly absorbed by natural B, and that absorption is left out.
